# Powder patterns and thermal motion: KAsPo3, polymorph S1

DFT here is VASP in r²SCAN+rVV10.

The nominal charges in KAsPo3 are K +1, As +5 and Po -2.

The potential here is PET-MAD (pet-mad-s v1.6.0), an open one that learned r²SCAN and covers these elements. It has no spin–orbit coupling, and no bar covers that. Po is given a mass of 208.98, and the heat and damage of radioactive decay are left out.

A powder pattern is how a laboratory would recognise the phase. The lines' places follow from the cell by Bragg's law, λ = 2d sin θ, and their strengths from the structure factor F = Σ f·exp(−2π² g·U·g)·exp(2πi g·r), summed over the atoms. Here g is the reciprocal vector of length 1/d, r an atom's place, U its tensor of mean square displacements, and f its scattering strength. For X-rays f starts at the atomic number and falls with sin θ/λ, and for neutrons it's a fixed length, which doesn't grow with the atomic number. Both come from standard tables for neutral, natural atoms. The wavelength is set to λ = 1.5406 Å (copper Kα₁) throughout.

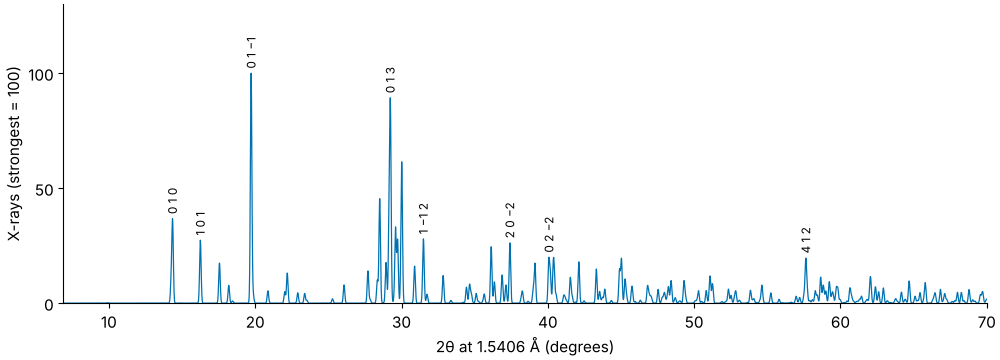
The calculated powder pattern of S1, for X-rays. Lines are given a full width of 0.12°, and some strong peaks are labelled, in the conventional cell of S1, by the reflection that adds the most at their top.

## Polymorph S1

DFT's static cell, in P-1, has a = 6.460, b = 6.649 and c = 9.534 Å, with α = 70.9°, β = 78.3° and γ = 75.8°. No thermal expansion could be calculated for it, so that cell is used, and a warm sample's lines would shift.

Its harmonic phonons in PET-MAD aren't all real as interpolated, so no thermal factors are applied, and the lines at high angles are too strong.

### The strongest X-ray line, worked through

For 0 1 −1, d = 4.4975 Å, so 2θ = 19.72° and sin θ/λ = 0.1112 per Å. Each element's sum is over its atoms in the calculated cell of 10, and holds their phases.

| Element | f (electrons) | Sum, real part | Imaginary part |
| --- | --- | --- | --- |
| K | 16.40 | 0.979 | 0.215 |
| As | 30.01 | 1.897 | 0.423 |
| Po | 78.44 | −5.360 | −1.188 |

Adding f times each sum gives |F| = 355.8 electrons. The line's strength is |F|² times the number of equivalent reflections, 2, times the Lorentz and polarisation factor (1 + cos²2θ)/(sin²θ·cos θ) = 65.3.

### Lines

From 2θ = 3.1° to 70°, 176 distinct reflections reach 1% of the strongest for X-rays. These are the 150 strongest. Reflections that overlap are listed apart.

| h k l | d (Å) | 2θ (°) | Equivalents | X-ray F (electrons) | X-ray strength (strongest = 100) |
| --- | --- | --- | --- | --- | --- |
| 1 0 0 | 6.2059 | 14.26 | 2 | 76.3 | 8.9 |
| 0 1 0 | 6.1648 | 14.36 | 2 | 152.2 | 35.1 |
| 1 0 1 | 5.4491 | 16.25 | 2 | 152.7 | 27.4 |
| 1 1 1 | 5.0469 | 17.56 | 2 | 131.8 | 17.4 |
| 1 1 0 | 4.8717 | 18.20 | 2 | 91.1 | 7.7 |
| 0 1 −1 | 4.4975 | 19.72 | 2 | 355.8 | 100.0 |
| 0 0 2 | 4.4655 | 19.87 | 2 | 68.8 | 3.7 |
| 0 1 2 | 4.2530 | 20.87 | 2 | 87.6 | 5.4 |
| 1 1 2 | 4.0337 | 22.02 | 2 | 89.0 | 5.0 |
| 1 −1 0 | 4.0026 | 22.19 | 2 | 145.5 | 13.1 |
| 1 0 2 | 3.8788 | 22.91 | 2 | 88.3 | 4.5 |
| −1 1 1 | 3.8016 | 23.38 | 2 | 87.3 | 4.2 |
| 1 −1 1 | 3.5197 | 25.28 | 2 | 63.3 | 1.9 |
| 1 0 −2 | 3.4147 | 26.07 | 2 | 134.1 | 7.9 |
| 0 2 1 | 3.2172 | 27.71 | 2 | 190.0 | 14.0 |
| 0 1 −2 | 3.2003 | 27.86 | 2 | 62.8 | 1.5 |
| −1 1 2 | 3.1459 | 28.35 | 2 | 162.8 | 9.8 |
| 2 1 1 | 3.1282 | 28.51 | 2 | 352.6 | 45.4 |
| 0 2 0 | 3.0824 | 28.94 | 2 | 223.9 | 17.7 |
| 2 0 1 | 3.0607 | 29.15 | 2 | 321.1 | 35.9 |
| 0 1 3 | 3.0516 | 29.24 | 2 | 480.9 | 80.0 |
| 2 1 0 | 3.0167 | 29.59 | 2 | 310.8 | 32.6 |
| 1 2 0 | 3.0025 | 29.73 | 2 | 285.6 | 27.2 |
| 0 0 3 | 2.9770 | 29.99 | 2 | 223.2 | 16.3 |
| 0 2 2 | 2.9742 | 30.02 | 2 | 379.5 | 47.1 |
| 2 1 2 | 2.8920 | 30.89 | 2 | 229.0 | 16.1 |
| 1 −1 2 | 2.8387 | 31.49 | 2 | 269.0 | 21.3 |
| 1 0 3 | 2.8360 | 31.52 | 2 | 160.7 | 7.6 |
| 2 0 −1 | 2.8167 | 31.74 | 2 | 115.5 | 3.9 |
| 2 0 2 | 2.7246 | 32.85 | 2 | 211.3 | 12.0 |
| −1 2 1 | 2.6021 | 34.44 | 2 | 169.1 | 6.9 |
| 1 2 −1 | 2.5866 | 34.65 | 2 | 182.8 | 8.0 |
| 2 −1 0 | 2.5781 | 34.77 | 2 | 131.3 | 4.1 |
| 1 0 −3 | 2.5543 | 35.10 | 2 | 134.8 | 4.2 |
| −1 1 3 | 2.5161 | 35.66 | 2 | 132.0 | 3.9 |
| −2 1 1 | 2.4841 | 36.13 | 2 | 326.5 | 23.3 |
| 2 −1 1 | 2.4698 | 36.35 | 2 | 207.2 | 9.3 |
| 2 2 0 | 2.4359 | 36.87 | 2 | 231.3 | 11.2 |
| −1 2 2 | 2.4329 | 36.92 | 2 | 86.1 | 1.5 |
| 0 1 −3 | 2.4189 | 37.14 | 2 | 195.8 | 7.9 |
| 2 0 −2 | 2.4021 | 37.41 | 2 | 360.0 | 26.3 |
| 1 −2 1 | 2.3545 | 38.19 | 2 | 107.5 | 2.2 |
| 1 1 4 | 2.3500 | 38.27 | 2 | 151.3 | 4.4 |
| 2 0 3 | 2.3079 | 39.00 | 2 | 170.3 | 5.4 |
| 2 2 3 | 2.3008 | 39.12 | 2 | 305.7 | 17.2 |
| 0 2 −2 | 2.2487 | 40.06 | 2 | 320.9 | 17.9 |
| −2 1 2 | 2.2432 | 40.17 | 2 | 269.5 | 12.6 |
| 0 0 4 | 2.2327 | 40.36 | 2 | 263.5 | 11.9 |
| 1 1 −3 | 2.2294 | 40.43 | 2 | 264.4 | 11.9 |
| 2 −1 2 | 2.2223 | 40.56 | 2 | 147.2 | 3.7 |
| 1 2 4 | 2.1951 | 41.09 | 2 | 127.3 | 2.7 |
| 1 3 1 | 2.1911 | 41.17 | 2 | 111.3 | 2.0 |
| 2 2 −1 | 2.1724 | 41.54 | 2 | 262.3 | 11.1 |
| 1 2 −2 | 2.1664 | 41.66 | 2 | 135.7 | 2.9 |
| 0 3 1 | 2.1438 | 42.12 | 2 | 339.5 | 17.9 |
| 2 1 4 | 2.0872 | 43.31 | 2 | 311.2 | 14.2 |
| 3 0 1 | 2.0773 | 43.53 | 2 | 182.5 | 4.8 |
| 3 0 0 | 2.0686 | 43.72 | 2 | 124.4 | 2.2 |
| 1 3 3 | 2.0610 | 43.89 | 2 | 206.1 | 6.0 |
| 2 0 −3 | 2.0177 | 44.89 | 2 | 207.3 | 5.8 |
| 2 2 4 | 2.0168 | 44.91 | 2 | 242.4 | 7.9 |
| 2 3 2 | 2.0115 | 45.03 | 2 | 376.5 | 19.0 |
| 2 −2 0 | 2.0013 | 45.28 | 2 | 276.1 | 10.1 |
| −2 2 1 | 1.9972 | 45.37 | 2 | 130.1 | 2.2 |
| 0 3 3 | 1.9828 | 45.72 | 2 | 163.9 | 3.5 |
| 3 0 2 | 1.9807 | 45.77 | 2 | 170.5 | 3.8 |
| 2 0 4 | 1.9394 | 46.80 | 2 | 181.4 | 4.0 |
| 2 −1 3 | 1.9385 | 46.83 | 2 | 169.8 | 3.5 |
| 3 1 −1 | 1.9347 | 46.93 | 2 | 149.7 | 2.7 |
| 2 3 3 | 1.9302 | 47.04 | 2 | 149.2 | 2.7 |
| 2 −2 1 | 1.9113 | 47.54 | 2 | 224.7 | 6.0 |
| −2 2 2 | 1.9008 | 47.81 | 2 | 143.9 | 2.4 |
| 3 2 0 | 1.8963 | 47.93 | 2 | 156.2 | 2.8 |
| −1 3 1 | 1.8939 | 48.00 | 2 | 148.1 | 2.5 |
| 2 2 −2 | 1.8887 | 48.14 | 2 | 112.6 | 1.5 |
| 0 3 −1 | 1.8861 | 48.21 | 2 | 120.7 | 1.7 |
| 1 3 −1 | 1.8849 | 48.24 | 2 | 183.6 | 3.9 |
| 0 2 −3 | 1.8844 | 48.26 | 2 | 125.7 | 1.8 |
| 2 1 −3 | 1.8784 | 48.42 | 2 | 289.6 | 9.5 |
| 1 −3 0 | 1.8468 | 49.30 | 2 | 294.8 | 9.5 |
| 1 2 5 | 1.8431 | 49.41 | 2 | 158.5 | 2.7 |
| 1 1 −4 | 1.8126 | 50.30 | 2 | 226.3 | 5.3 |
| 0 3 4 | 1.7950 | 50.82 | 2 | 231.8 | 5.5 |
| 0 2 5 | 1.7880 | 51.04 | 2 | 163.7 | 2.7 |
| 1 −2 3 | 1.7863 | 51.09 | 2 | 304.1 | 9.3 |
| 1 0 5 | 1.7810 | 51.26 | 2 | 282.0 | 7.9 |
| 2 2 5 | 1.7465 | 52.34 | 2 | 247.6 | 5.8 |
| 3 1 4 | 1.7410 | 52.52 | 2 | 179.1 | 3.0 |
| 1 −3 1 | 1.7337 | 52.76 | 2 | 126.9 | 1.5 |
| 2 3 −1 | 1.7309 | 52.85 | 2 | 225.5 | 4.7 |
| 3 3 1 | 1.7012 | 53.85 | 2 | 249.8 | 5.6 |
| −3 1 2 | 1.6943 | 54.08 | 2 | 144.1 | 1.8 |
| 2 −1 4 | 1.6788 | 54.62 | 2 | 292.1 | 7.4 |
| 1 4 2 | 1.6616 | 55.24 | 2 | 225.3 | 4.3 |
| 2 0 5 | 1.6461 | 55.80 | 2 | 142.2 | 1.7 |
| −1 2 5 | 1.6155 | 56.96 | 2 | 174.5 | 2.4 |
| 2 4 2 | 1.6016 | 57.50 | 2 | 180.5 | 2.5 |
| 0 3 5 | 1.5984 | 57.62 | 2 | 303.9 | 7.1 |
| 4 1 2 | 1.5981 | 57.63 | 2 | 308.8 | 7.3 |
| −2 3 1 | 1.5973 | 57.67 | 2 | 135.4 | 1.4 |
| 0 1 −5 | 1.5958 | 57.72 | 2 | 256.3 | 5.0 |
| 2 −2 3 | 1.5869 | 58.08 | 2 | 138.1 | 1.4 |
| 3 2 −2 | 1.5821 | 58.27 | 2 | 261.1 | 5.1 |
| −2 2 4 | 1.5730 | 58.64 | 2 | 336.2 | 8.3 |
| 2 4 1 | 1.5728 | 58.65 | 2 | 195.0 | 2.8 |
| 1 4 0 | 1.5686 | 58.82 | 2 | 292.4 | 6.2 |
| 4 0 1 | 1.5643 | 59.00 | 2 | 262.1 | 5.0 |
| 4 2 1 | 1.5587 | 59.23 | 2 | 355.8 | 9.1 |
| 0 1 6 | 1.5539 | 59.43 | 2 | 220.9 | 3.5 |
| −3 1 3 | 1.5525 | 59.49 | 2 | 172.2 | 2.1 |
| 3 1 −3 | 1.5475 | 59.71 | 2 | 180.1 | 2.3 |
| 3 1 5 | 1.5473 | 59.71 | 2 | 202.0 | 2.9 |
| 3 −2 1 | 1.5448 | 59.82 | 2 | 286.4 | 5.8 |
| 0 4 0 | 1.5412 | 59.97 | 2 | 149.9 | 1.6 |
| 0 2 6 | 1.5258 | 60.64 | 2 | 306.7 | 6.4 |
| 4 2 3 | 1.5233 | 60.75 | 2 | 210.5 | 3.0 |
| 3 3 −1 | 1.5110 | 61.30 | 2 | 156.5 | 1.6 |
| 2 1 6 | 1.5079 | 61.44 | 2 | 194.1 | 2.5 |
| 0 3 −3 | 1.4992 | 61.84 | 2 | 148.7 | 1.4 |
| 4 0 −1 | 1.4953 | 62.02 | 2 | 320.4 | 6.7 |
| −2 3 3 | 1.4940 | 62.07 | 2 | 327.4 | 6.9 |
| 0 0 6 | 1.4885 | 62.33 | 2 | 147.0 | 1.4 |
| 0 4 4 | 1.4871 | 62.40 | 2 | 318.0 | 6.5 |
| 1 3 −3 | 1.4826 | 62.61 | 2 | 279.7 | 5.0 |
| −2 1 5 | 1.4757 | 62.93 | 2 | 323.9 | 6.6 |
| 4 0 3 | 1.4581 | 63.78 | 2 | 161.9 | 1.6 |
| 3 −1 4 | 1.4502 | 64.17 | 2 | 258.5 | 4.0 |
| 4 1 4 | 1.4400 | 64.68 | 2 | 236.4 | 3.3 |
| 4 −1 0 | 1.4399 | 64.68 | 2 | 228.2 | 3.1 |
| 2 3 6 | 1.4393 | 64.71 | 2 | 249.6 | 3.7 |
| −1 4 3 | 1.4318 | 65.09 | 2 | 210.5 | 2.6 |
| 3 0 −4 | 1.4254 | 65.42 | 2 | 166.8 | 1.6 |
| 2 2 −4 | 1.4250 | 65.44 | 2 | 204.5 | 2.4 |
| 2 −3 2 | 1.4200 | 65.70 | 2 | 158.1 | 1.4 |
| 2 4 5 | 1.4183 | 65.79 | 2 | 379.8 | 8.2 |
| −2 2 5 | 1.4065 | 66.41 | 2 | 161.4 | 1.5 |
| 1 0 −6 | 1.4055 | 66.47 | 2 | 162.5 | 1.5 |
| 3 4 4 | 1.4054 | 66.47 | 2 | 161.5 | 1.5 |
| 4 1 −2 | 1.3988 | 66.83 | 2 | 330.1 | 6.0 |
| 4 −1 2 | 1.3934 | 67.12 | 2 | 268.0 | 3.9 |
| 2 3 −3 | 1.3909 | 67.26 | 2 | 171.8 | 1.6 |
| 4 3 4 | 1.3776 | 67.99 | 2 | 298.4 | 4.7 |
| 4 3 0 | 1.3729 | 68.26 | 2 | 273.7 | 4.0 |
| 1 −4 1 | 1.3639 | 68.78 | 2 | 292.2 | 4.4 |
| −1 4 4 | 1.3633 | 68.81 | 2 | 173.5 | 1.6 |
| 0 1 −6 | 1.3593 | 69.04 | 2 | 165.9 | 1.4 |
| 1 −1 6 | 1.3504 | 69.56 | 2 | 260.6 | 3.5 |
| −4 1 2 | 1.3485 | 69.67 | 2 | 210.3 | 2.2 |
| 4 2 5 | 1.3476 | 69.72 | 2 | 230.0 | 2.7 |
| 1 2 −5 | 1.3431 | 69.99 | 2 | 183.9 | 1.7 |

## Limits

Texture, absorption, anomalous scattering and diffuse scattering are left out. No thermal factors or expansion could be calculated for S1, since too many of its interpolated phonons in PET-MAD are imaginary. No neutron scattering length is tabulated for Po in pymatgen, so there is no neutron pattern.
